# The electronic properties of each polymorph of RbMg2Tl4HgI10

The nominal charges in RbMg2Tl4HgI10 are Rb +1, Mg +2, Tl +1, Hg +1 and I -1. A search with a learned interatomic potential found its low states, of which a few were chosen to stand for the rest. The states were relaxed in DFT (VASP 6.6.1, r²SCAN+rVV10, PAW, a cutoff of 600 eV, no spin-orbit coupling and no U), keeping their symmetry. They were picked by the potential's energies, as the lowest states of the close polymorphs and of some unlike ones, with samples of the orderings, so some low states are left out. The relaxations used a coarser k-mesh than the final energies and bands. A structure is given by its space group, its conventional cell in Å and degrees, and one atom of each site, with its Wyckoff position and fractional coordinates. Wave vectors and meshes refer to the primitive cell that was calculated, which isn't always the one printed. An atom's neighbours are those within 1.2 times the distance of its nearest, with each distance scaled by the two atoms' covalent radii, and any within the sum of those radii.

The states, with their space group (at a looser tolerance than in the listed structures), their energy in meV per atom above the lowest in DFT and in the learned potential, their volume in Å³/atom, and their r²SCAN+rVV10 gap in eV:
F1-1 (one ordering of polymorph F1), P2: 0.0, 0.0, 39.02, 2.58 (3.71 in the hybrid)
F1-2 (an ordering of polymorph F1), P1: +0.9, +0.8, 38.88, 2.65 (3.86 in the hybrid)
S27 (an ordered state), C222: +4.2, +5.1, 39.42, 2.71 (3.92 in the hybrid)
F3-1 (one ordering of polymorph F3), P1: +5.6, +4.7, 39.01, 2.56 (3.70 in the hybrid)
F1-13 (an ordering of polymorph F1), P1: +5.7, +5.7, 39.11, 2.61 (3.75 in the hybrid)
S118 (an ordered state), C222: +7.9, +8.2, 39.68, 2.59 (3.83 in the hybrid)
F3-3 (an ordering of polymorph F3), P1: +8.2, +6.9, 39.15, 2.57 (3.70 in the hybrid)
F3-6 (an ordering of polymorph F3), P1: +10.6, +8.8, 39.34, 2.68 (3.88 in the hybrid)
F2-1 (one ordering of polymorph S14), P1: +10.7, +4.2, 38.24, 1.79 (2.87 in the hybrid)
F1-28 (an ordering of polymorph F1), P1: +10.8, +10.3, 39.28, 2.61 (3.75 in the hybrid)
S14 (an ordered state), P1: +10.9, +4.4, 38.21, 1.80 (2.89 in the hybrid)
S46 (an ordered state of polymorph S14), P1: +11.9, +5.8, 38.26, 1.86 (2.95 in the hybrid)
S253 (an ordered state), Pm: +12.4, +12.2, 39.62, 2.43 (3.55 in the hybrid)
S33 (an ordered state), P1: +12.6, +5.4, 37.96, 2.04 (3.11 in the hybrid)
S92 (an ordered state of polymorph S65), P1: +12.6, +7.3, 38.27, 1.85 (2.93 in the hybrid)
S65 (an ordered state), P1: +12.7, +6.6, 38.17, 1.84 (2.92 in the hybrid)
S48 (an ordered state), P1: +13.4, +6.0, 38.12, 1.77 (2.83 in the hybrid)
F3-28 (an ordering of polymorph F3), P1: +13.6, +12.1, 39.32, 2.63 (3.76 in the hybrid)
S75 (an ordered state of polymorph S48), P1: +13.8, +6.9, 38.22, 1.81 (2.88 in the hybrid)
S55 (an ordered state of polymorph S48), P1: +13.8, +6.4, 38.22, 1.81 (2.89 in the hybrid)
S378 (an ordered state), P1: +15.4, +15.1, 39.74, 2.33 (3.42 in the hybrid)
S418 (an ordered state of polymorph S253), P1: +17.1, +16.1, 39.80, 2.60 (3.73 in the hybrid)
S639 (an ordered state), P1: +22.1, +21.4, 40.36, 2.57 (3.71 in the hybrid)
S696 (an ordered state), P1: +28.3, +22.8, 38.66, 1.70 (2.74 in the hybrid)
S1061 (an ordered state), P1: +28.6, +27.5, 39.91, 2.48 (3.66 in the hybrid)
F2-2 (an ordered state, assigned to no polymorph), P1: +33.4, +26.3, 38.23, 1.28 (2.28 in the hybrid)
F1-SQS (a special quasirandom structure of polymorph F1), P1: +45.6, +75.5, 39.95, 1.63 (2.67 in the hybrid)
F4-1 (one ordering of polymorph F4), P1: +69.7, +59.9, 41.18, 2.22 (3.29 in the hybrid)
F4-2 (an ordered state, assigned to no polymorph), P1: +81.3, +73.5, 40.29, 1.68 (2.77 in the hybrid)
The hybrid's share of exact exchange is 1/ε∞. For F2-1, S14, F3-1, S27, F3-6, S253, S418, S696, F2-2, S1061, F4-1, F4-2, F1-13, F1-28, S378, F3-28, F3-3, S46, S639, S33, S48, S55, S75, S65, S92 and S118 it was taken from another low structure's ε∞. Any other ordering takes its framework's.
DFT failed for 1 more state: 1 ran out of time.

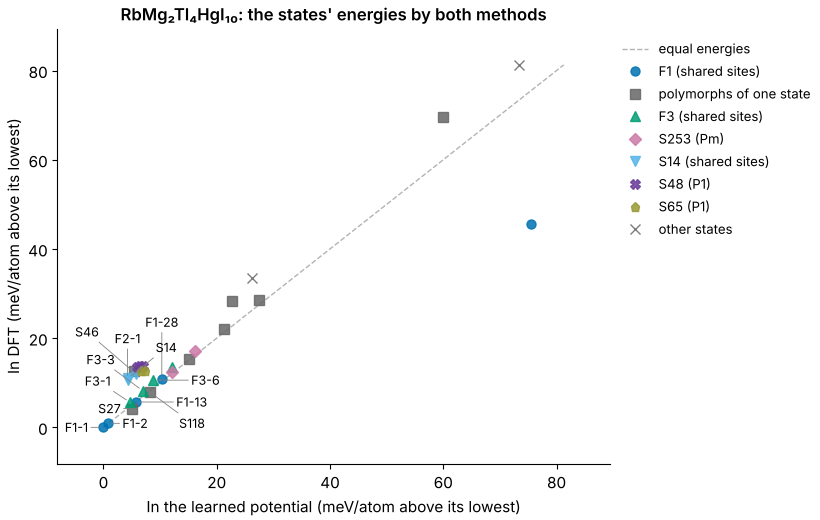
The static energies of the 29 states relaxed in r²SCAN+rVV10 against the learned potential's, by polymorph. Both put F1-1 lowest. After a common shift the two differ by 6.9 meV/atom, as a root mean square.

## Each polymorph's properties

Each polymorph has its own properties, averaged over its own orderings and no others. An ordering's share is the potential's, for all the orderings that it stands for, times the Boltzmann factor of what DFT changes in the energy of its cell. Where one ordering's DFT energy is rough, its polymorph keeps the potential's shares, and DFT moves no weight. An error of 1 meV per atom in a large cell is several kT, so DFT's shares can fall on one ordering by chance, and the average under the potential's own shares follows in brackets. The spread is that over the orderings. The polymorphs' properties are for static structures, with no thermal expansion and no shift of the gap by vibrations.

Polymorph F1 at 100 K: F1-1 98%, F1-2 1.9%. That is 1.0 effective orderings, and DFT moved 0.8% of the weight.
volume: 39.02 Å³/atom, spread 0.02 (39.01)
r²SCAN+rVV10 gap: 2.579 eV, spread 0.009 (2.580)
r²SCAN+rVV10 direct gap: 2.611 eV, spread 0.006 (2.611)
gap in the hybrid: 3.717 eV, spread 0.019 (3.718)
mean inverse hole mass: 0.55 per electron mass, spread 0.00 (0.54)
mean inverse electron mass: 1.04 per electron mass, spread 0.08 (1.03)
framework's ε∞: 4.75

Polymorph F1 at 200 K: F1-1 86%, F1-2 14%. That is 1.3 effective orderings, and DFT moved 2.3% of the weight.
volume: 39.00 Å³/atom, spread 0.05 (39.00)
r²SCAN+rVV10 gap: 2.588 eV, spread 0.024 (2.590)
r²SCAN+rVV10 direct gap: 2.616 eV, spread 0.015 (2.617)
gap in the hybrid: 3.734 eV, spread 0.049 (3.737)
mean inverse hole mass: 0.54 per electron mass, spread 0.01 (0.54)
mean inverse electron mass: 0.96 per electron mass, spread 0.21 (0.95)
framework's ε∞: 4.75

Polymorph F1 at 300 K: F1-1 72%, F1-2 27%, F1-13 1.3%. That is 1.7 effective orderings, and DFT moved 2.5% of the weight.
volume: 38.98 Å³/atom, spread 0.06 (38.98)
r²SCAN+rVV10 gap: 2.597 eV, spread 0.031 (2.599)
r²SCAN+rVV10 direct gap: 2.622 eV, spread 0.020 (2.623)
gap in the hybrid: 3.752 eV, spread 0.062 (3.756)
mean inverse hole mass: 0.54 per electron mass, spread 0.01 (0.54)
mean inverse electron mass: 0.89 per electron mass, spread 0.27 (0.88)
framework's ε∞: 4.75

Polymorph F1 at 450 K: F1-1 54%, F1-2 37%, F1-13 8.7%. That is 2.3 effective orderings, and DFT moved 2.0% of the weight.
volume: 38.97 Å³/atom, spread 0.08 (38.97)
r²SCAN+rVV10 gap: 2.607 eV, spread 0.033 (2.608)
r²SCAN+rVV10 direct gap: 2.628 eV, spread 0.021 (2.629)
gap in the hybrid: 3.770 eV, spread 0.067 (3.772)
mean inverse hole mass: 0.53 per electron mass, spread 0.02 (0.53)
mean inverse electron mass: 0.83 per electron mass, spread 0.30 (0.82)
framework's ε∞: 4.75, over 91% of the weight

Polymorph F1 at 600 K: F1-1 40%, F1-2 39%, F1-13 20%. That is 2.8 effective orderings, and DFT moved 1.7% of the weight.
volume: 38.98 Å³/atom, spread 0.09 (38.98)
r²SCAN+rVV10 gap: 2.613 eV, spread 0.031 (2.613)
r²SCAN+rVV10 direct gap: 2.631 eV, spread 0.020 (2.632)
gap in the hybrid: 3.776 eV, spread 0.065 (3.778)
mean inverse hole mass: 0.52 per electron mass, spread 0.03 (0.52)
mean inverse electron mass: 0.83 per electron mass, spread 0.31 (0.82)
framework's ε∞: 4.75, over 79% of the weight

Polymorph F1 at 750 K: F1-2 36%, F1-13 32%, F1-1 31%, F1-28 1.7%. That is 3.1 effective orderings, and DFT moved 1.5% of the weight.
volume: 39.00 Å³/atom, spread 0.10 (39.00)
r²SCAN+rVV10 gap: 2.615 eV, spread 0.029 (2.616)
r²SCAN+rVV10 direct gap: 2.632 eV, spread 0.018 (2.632)
gap in the hybrid: 3.776 eV, spread 0.062 (3.777)
mean inverse hole mass: 0.51 per electron mass, spread 0.04 (0.51)
mean inverse electron mass: 0.86 per electron mass, spread 0.31 (0.85)
framework's ε∞: 4.75, over 67% of the weight

Polymorph F1 at 900 K: F1-13 40%, F1-2 33%, F1-1 24%, F1-28 3.4%. That is 3.1 effective orderings, and DFT moved 1.5% of the weight.
volume: 39.02 Å³/atom, spread 0.11 (39.02)
r²SCAN+rVV10 gap: 2.616 eV, spread 0.026 (2.616)
r²SCAN+rVV10 direct gap: 2.632 eV, spread 0.017 (2.632)
gap in the hybrid: 3.774 eV, spread 0.058 (3.775)
mean inverse hole mass: 0.50 per electron mass, spread 0.04 (0.50)
mean inverse electron mass: 0.89 per electron mass, spread 0.31 (0.88)
framework's ε∞: 4.75, over 56% of the weight

Polymorph F1 at 1050 K: F1-13 46%, F1-2 29%, F1-1 19%, F1-28 5.4%. That is 3.0 effective orderings, and DFT moved 1.5% of the weight.
volume: 39.04 Å³/atom, spread 0.12 (39.04)
r²SCAN+rVV10 gap: 2.616 eV, spread 0.024 (2.617)
r²SCAN+rVV10 direct gap: 2.632 eV, spread 0.016 (2.632)
gap in the hybrid: 3.772 eV, spread 0.055 (3.773)
mean inverse hole mass: 0.49 per electron mass, spread 0.05 (0.49)
mean inverse electron mass: 0.91 per electron mass, spread 0.30 (0.91)
framework's ε∞: 4.75, over 48% of the weight

Polymorph F1 at 1200 K: F1-13 50%, F1-2 26%, F1-1 16%, F1-28 7.5%. That is 2.8 effective orderings, and DFT moved 1.5% of the weight.
volume: 39.05 Å³/atom, spread 0.12 (39.05)
r²SCAN+rVV10 gap: 2.616 eV, spread 0.022 (2.617)
r²SCAN+rVV10 direct gap: 2.631 eV, spread 0.016 (2.631)
gap in the hybrid: 3.770 eV, spread 0.053 (3.771)
mean inverse hole mass: 0.49 per electron mass, spread 0.05 (0.48)
mean inverse electron mass: 0.94 per electron mass, spread 0.29 (0.94)
framework's ε∞: 4.75, over 42% of the weight

Polymorph F1 at 1500 K: F1-13 55%, F1-2 22%, F1-1 12%, F1-28 12%. That is 2.7 effective orderings, and DFT moved 1.5% of the weight.
volume: 39.07 Å³/atom, spread 0.12 (39.07)
r²SCAN+rVV10 gap: 2.616 eV, spread 0.020 (2.616)
r²SCAN+rVV10 direct gap: 2.630 eV, spread 0.015 (2.630)
gap in the hybrid: 3.767 eV, spread 0.049 (3.767)
mean inverse hole mass: 0.47 per electron mass, spread 0.06 (0.47)
mean inverse electron mass: 0.97 per electron mass, spread 0.28 (0.97)
framework's ε∞: 4.75, over 34% of the weight

Polymorph F1 at 1800 K: F1-13 56%, F1-2 19%, F1-28 15%, F1-1 9.4%. That is 2.6 effective orderings, and DFT moved 1.5% of the weight.
volume: 39.09 Å³/atom, spread 0.12 (39.09)
r²SCAN+rVV10 gap: 2.616 eV, spread 0.018 (2.616)
r²SCAN+rVV10 direct gap: 2.629 eV, spread 0.014 (2.629)
gap in the hybrid: 3.764 eV, spread 0.045 (3.764)
mean inverse hole mass: 0.47 per electron mass, spread 0.07 (0.46)
mean inverse electron mass: 0.99 per electron mass, spread 0.26 (0.99)
framework's ε∞: 4.75, over 28% of the weight

Polymorph S27, which is taken as one ordered structure:
volume: 39.42 Å³/atom
r²SCAN+rVV10 gap: 2.715 eV
r²SCAN+rVV10 direct gap: 2.724 eV
gap in the hybrid: 3.921 eV
mean inverse hole mass: 0.74 per electron mass
mean inverse electron mass: 0.37 per electron mass

Polymorph F3 at 100 K: F3-1 100%. That is 1.0 effective orderings, and DFT moved under 0.05% of the weight.
volume: 39.01 Å³/atom, spread 0.00 (39.01)
r²SCAN+rVV10 gap: 2.561 eV, spread 0.000 (2.561)
r²SCAN+rVV10 direct gap: 2.590 eV
gap in the hybrid: 3.696 eV, spread 0.000 (3.696)
mean inverse hole mass: 0.55 per electron mass, spread 0.00 (0.55)
mean inverse electron mass: 0.99 per electron mass, spread 0.00 (0.99)

Polymorph F3 at 200 K: F3-1 98%, F3-3 1.8%. That is 1.0 effective orderings, and DFT moved 1.8% of the weight.
volume: 39.01 Å³/atom, spread 0.02 (39.01)
r²SCAN+rVV10 gap: 2.561 eV, spread 0.002 (2.561)
r²SCAN+rVV10 direct gap: 2.590 eV, spread 0.001 (2.590)
gap in the hybrid: 3.696 eV, spread 0.002 (3.696)
mean inverse hole mass: 0.54 per electron mass, spread 0.01 (0.54)
mean inverse electron mass: 0.99 per electron mass, spread 0.01 (0.99)

Polymorph F3 at 300 K: F3-1 90%, F3-3 10%. That is 1.2 effective orderings, and DFT moved 5.4% of the weight.
volume: 39.02 Å³/atom, spread 0.04 (39.03)
r²SCAN+rVV10 gap: 2.562 eV, spread 0.007 (2.563)
r²SCAN+rVV10 direct gap: 2.590 eV, spread 0.007 (2.591)
gap in the hybrid: 3.697 eV, spread 0.010 (3.698)
mean inverse hole mass: 0.53 per electron mass, spread 0.04 (0.53)
mean inverse electron mass: 1.00 per electron mass, spread 0.04 (1.00)

Polymorph F3 at 450 K: F3-1 71%, F3-3 25%, F3-6 3.4%. That is 1.8 effective orderings, and DFT moved 8.3% of the weight.
volume: 39.06 Å³/atom, spread 0.08 (39.07)
r²SCAN+rVV10 gap: 2.568 eV, spread 0.023 (2.572)
r²SCAN+rVV10 direct gap: 2.595 eV, spread 0.024 (2.599)
gap in the hybrid: 3.704 eV, spread 0.034 (3.710)
mean inverse hole mass: 0.50 per electron mass, spread 0.10 (0.48)
mean inverse electron mass: 0.99 per electron mass, spread 0.11 (0.98)

Polymorph F3 at 600 K: F3-1 53%, F3-3 34%, F3-6 10%, F3-28 3.8%. That is 2.5 effective orderings, and DFT moved 7.9% of the weight.
volume: 39.10 Å³/atom, spread 0.11 (39.12)
r²SCAN+rVV10 gap: 2.579 eV, spread 0.037 (2.585)
r²SCAN+rVV10 direct gap: 2.605 eV, spread 0.039 (2.612)
gap in the hybrid: 3.718 eV, spread 0.054 (3.728)
mean inverse hole mass: 0.45 per electron mass, spread 0.15 (0.42)
mean inverse electron mass: 0.96 per electron mass, spread 0.17 (0.94)

Polymorph F3 at 750 K: F3-1 39%, F3-3 36%, F3-6 16%, F3-28 8.6%. That is 3.2 effective orderings, and DFT moved 6.3% of the weight.
volume: 39.14 Å³/atom, spread 0.13 (39.16)
r²SCAN+rVV10 gap: 2.590 eV, spread 0.045 (2.597)
r²SCAN+rVV10 direct gap: 2.616 eV, spread 0.048 (2.623)
gap in the hybrid: 3.734 eV, spread 0.067 (3.743)
mean inverse hole mass: 0.39 per electron mass, spread 0.19 (0.36)
mean inverse electron mass: 0.93 per electron mass, spread 0.22 (0.90)

Polymorph F3 at 900 K: F3-3 35%, F3-1 30%, F3-6 21%, F3-28 14%. That is 3.6 effective orderings, and DFT moved 5.5% of the weight.
volume: 39.17 Å³/atom, spread 0.13 (39.19)
r²SCAN+rVV10 gap: 2.600 eV, spread 0.049 (2.606)
r²SCAN+rVV10 direct gap: 2.624 eV, spread 0.052 (2.631)
gap in the hybrid: 3.746 eV, spread 0.072 (3.755)
mean inverse hole mass: 0.34 per electron mass, spread 0.20 (0.32)
mean inverse electron mass: 0.91 per electron mass, spread 0.24 (0.88)

Polymorph F3 at 1050 K: F3-3 33%, F3-6 25%, F3-1 23%, F3-28 19%. That is 3.9 effective orderings, and DFT moved 4.7% of the weight.
volume: 39.20 Å³/atom, spread 0.13 (39.21)
r²SCAN+rVV10 gap: 2.607 eV, spread 0.050 (2.613)
r²SCAN+rVV10 direct gap: 2.631 eV, spread 0.054 (2.636)
gap in the hybrid: 3.756 eV, spread 0.074 (3.763)
mean inverse hole mass: 0.30 per electron mass, spread 0.21 (0.28)
mean inverse electron mass: 0.89 per electron mass, spread 0.26 (0.87)

Polymorph F3 at 1200 K: F3-3 30%, F3-6 27%, F3-28 24%, F3-1 19%. That is 3.9 effective orderings, and DFT moved 4.0% of the weight.
volume: 39.21 Å³/atom, spread 0.13 (39.22)
r²SCAN+rVV10 gap: 2.613 eV, spread 0.050 (2.617)
r²SCAN+rVV10 direct gap: 2.635 eV, spread 0.055 (2.640)
gap in the hybrid: 3.762 eV, spread 0.075 (3.769)
mean inverse hole mass: 0.27 per electron mass, spread 0.21 (0.25)
mean inverse electron mass: 0.88 per electron mass, spread 0.27 (0.86)

Polymorph F3 at 1500 K: F3-28 31%, F3-6 29%, F3-3 26%, F3-1 14%. That is 3.7 effective orderings, and DFT moved 2.9% of the weight.
volume: 39.24 Å³/atom, spread 0.12 (39.25)
r²SCAN+rVV10 gap: 2.620 eV, spread 0.048 (2.623)
r²SCAN+rVV10 direct gap: 2.641 eV, spread 0.054 (2.644)
gap in the hybrid: 3.771 eV, spread 0.074 (3.775)
mean inverse hole mass: 0.23 per electron mass, spread 0.21 (0.22)
mean inverse electron mass: 0.87 per electron mass, spread 0.27 (0.85)

Polymorph F3 at 1800 K: F3-28 37%, F3-6 30%, F3-3 23%, F3-1 11%. That is 3.5 effective orderings, and DFT moved 2.1% of the weight.
volume: 39.25 Å³/atom, spread 0.11 (39.26)
r²SCAN+rVV10 gap: 2.624 eV, spread 0.046 (2.627)
r²SCAN+rVV10 direct gap: 2.644 eV, spread 0.053 (2.646)
gap in the hybrid: 3.775 eV, spread 0.072 (3.779)
mean inverse hole mass: 0.20 per electron mass, spread 0.20 (0.19)
mean inverse electron mass: 0.87 per electron mass, spread 0.28 (0.86)

Polymorph S118, which is taken as one ordered structure:
volume: 39.68 Å³/atom
r²SCAN+rVV10 gap: 2.590 eV
r²SCAN+rVV10 direct gap: 2.592 eV
gap in the hybrid: 3.829 eV
mean inverse hole mass: 0.66 per electron mass
mean inverse electron mass: 0.45 per electron mass

Polymorph S14 at 100 K, from its state F2-1 alone, its lowest in free energy:
volume: 38.24 Å³/atom
r²SCAN+rVV10 gap: 1.788 eV
r²SCAN+rVV10 direct gap: 2.023 eV
gap in the hybrid: 2.869 eV
mean inverse hole mass: 0.67 per electron mass
mean inverse electron mass: 0.30 per electron mass

Polymorph S14 at 200 K, from its state S14 alone, its lowest in free energy:
volume: 38.21 Å³/atom
r²SCAN+rVV10 gap: 1.803 eV
r²SCAN+rVV10 direct gap: 2.016 eV
gap in the hybrid: 2.892 eV
mean inverse hole mass: 0.99 per electron mass
mean inverse electron mass: 0.20 per electron mass

Polymorph S14 at 300 K, from its state S14 alone, its lowest in free energy:
volume: 38.21 Å³/atom
r²SCAN+rVV10 gap: 1.803 eV
r²SCAN+rVV10 direct gap: 2.016 eV
gap in the hybrid: 2.892 eV
mean inverse hole mass: 0.99 per electron mass
mean inverse electron mass: 0.20 per electron mass

Polymorph S14 at 450 K, from its state S14 alone, its lowest in free energy:
volume: 38.21 Å³/atom
r²SCAN+rVV10 gap: 1.803 eV
r²SCAN+rVV10 direct gap: 2.016 eV
gap in the hybrid: 2.892 eV
mean inverse hole mass: 0.99 per electron mass
mean inverse electron mass: 0.20 per electron mass

Polymorph S14 at 600 K, from its state S46 alone, its lowest in free energy:
volume: 38.26 Å³/atom
r²SCAN+rVV10 gap: 1.863 eV
r²SCAN+rVV10 direct gap: 2.028 eV
gap in the hybrid: 2.945 eV
mean inverse hole mass: 0.63 per electron mass
mean inverse electron mass: 0.23 per electron mass

Polymorph S14 at 750 K, from its state S46 alone, its lowest in free energy:
volume: 38.26 Å³/atom
r²SCAN+rVV10 gap: 1.863 eV
r²SCAN+rVV10 direct gap: 2.028 eV
gap in the hybrid: 2.945 eV
mean inverse hole mass: 0.63 per electron mass
mean inverse electron mass: 0.23 per electron mass

Polymorph S14 at 900 K, from its state S46 alone, its lowest in free energy:
volume: 38.26 Å³/atom
r²SCAN+rVV10 gap: 1.863 eV
r²SCAN+rVV10 direct gap: 2.028 eV
gap in the hybrid: 2.945 eV
mean inverse hole mass: 0.63 per electron mass
mean inverse electron mass: 0.23 per electron mass

Polymorph S14 at 1050 K, from its state S46 alone, its lowest in free energy:
volume: 38.26 Å³/atom
r²SCAN+rVV10 gap: 1.863 eV
r²SCAN+rVV10 direct gap: 2.028 eV
gap in the hybrid: 2.945 eV
mean inverse hole mass: 0.63 per electron mass
mean inverse electron mass: 0.23 per electron mass

Polymorph S14 at 1200 K, from its state S46 alone, its lowest in free energy:
volume: 38.26 Å³/atom
r²SCAN+rVV10 gap: 1.863 eV
r²SCAN+rVV10 direct gap: 2.028 eV
gap in the hybrid: 2.945 eV
mean inverse hole mass: 0.63 per electron mass
mean inverse electron mass: 0.23 per electron mass

Polymorph S14 at 1500 K, from its state S46 alone, its lowest in free energy:
volume: 38.26 Å³/atom
r²SCAN+rVV10 gap: 1.863 eV
r²SCAN+rVV10 direct gap: 2.028 eV
gap in the hybrid: 2.945 eV
mean inverse hole mass: 0.63 per electron mass
mean inverse electron mass: 0.23 per electron mass

Polymorph S14 at 1800 K, from its state S46 alone, its lowest in free energy:
volume: 38.26 Å³/atom
r²SCAN+rVV10 gap: 1.863 eV
r²SCAN+rVV10 direct gap: 2.028 eV
gap in the hybrid: 2.945 eV
mean inverse hole mass: 0.63 per electron mass
mean inverse electron mass: 0.23 per electron mass

Polymorph S253, which is taken as one ordered structure:
volume: 39.62 Å³/atom
r²SCAN+rVV10 gap: 2.432 eV
r²SCAN+rVV10 direct gap: 2.451 eV
gap in the hybrid: 3.547 eV
mean inverse hole mass: 0.67 per electron mass
mean inverse electron mass: 1.10 per electron mass

Polymorph S33, which is taken as one ordered structure:
volume: 37.96 Å³/atom
r²SCAN+rVV10 gap: 2.036 eV
r²SCAN+rVV10 direct gap: 2.057 eV
gap in the hybrid: 3.115 eV
mean inverse hole mass: 0.83 per electron mass
mean inverse electron mass: 0.58 per electron mass

Polymorph S65, which is taken as one ordered structure, from its state S92:
volume: 38.27 Å³/atom
r²SCAN+rVV10 gap: 1.845 eV
r²SCAN+rVV10 direct gap: 2.073 eV
gap in the hybrid: 2.935 eV
mean inverse hole mass: 0.89 per electron mass
mean inverse electron mass: 0.33 per electron mass

Polymorph S48 at 100 K, from its state S48 alone, its lowest in free energy:
volume: 38.12 Å³/atom
r²SCAN+rVV10 gap: 1.766 eV
r²SCAN+rVV10 direct gap: 2.008 eV
gap in the hybrid: 2.829 eV
mean inverse hole mass: 0.96 per electron mass
mean inverse electron mass: 0.23 per electron mass

Polymorph S48 at 200 K, from its state S48 alone, its lowest in free energy:
volume: 38.12 Å³/atom
r²SCAN+rVV10 gap: 1.766 eV
r²SCAN+rVV10 direct gap: 2.008 eV
gap in the hybrid: 2.829 eV
mean inverse hole mass: 0.96 per electron mass
mean inverse electron mass: 0.23 per electron mass

Polymorph S48 at 300 K, from its state S75 alone, its lowest in free energy:
volume: 38.22 Å³/atom
r²SCAN+rVV10 gap: 1.806 eV
r²SCAN+rVV10 direct gap: 2.021 eV
gap in the hybrid: 2.880 eV
mean inverse hole mass: 1.00 per electron mass
mean inverse electron mass: 0.23 per electron mass

Polymorph S48 at 450 K, from its state S75 alone, its lowest in free energy:
volume: 38.22 Å³/atom
r²SCAN+rVV10 gap: 1.806 eV
r²SCAN+rVV10 direct gap: 2.021 eV
gap in the hybrid: 2.880 eV
mean inverse hole mass: 1.00 per electron mass
mean inverse electron mass: 0.23 per electron mass

Polymorph S48 at 600 K, from its state S75 alone, its lowest in free energy:
volume: 38.22 Å³/atom
r²SCAN+rVV10 gap: 1.806 eV
r²SCAN+rVV10 direct gap: 2.021 eV
gap in the hybrid: 2.880 eV
mean inverse hole mass: 1.00 per electron mass
mean inverse electron mass: 0.23 per electron mass

Polymorph S48 at 750 K, from its state S75 alone, its lowest in free energy:
volume: 38.22 Å³/atom
r²SCAN+rVV10 gap: 1.806 eV
r²SCAN+rVV10 direct gap: 2.021 eV
gap in the hybrid: 2.880 eV
mean inverse hole mass: 1.00 per electron mass
mean inverse electron mass: 0.23 per electron mass

Polymorph S48 at 900 K, from its state S75 alone, its lowest in free energy:
volume: 38.22 Å³/atom
r²SCAN+rVV10 gap: 1.806 eV
r²SCAN+rVV10 direct gap: 2.021 eV
gap in the hybrid: 2.880 eV
mean inverse hole mass: 1.00 per electron mass
mean inverse electron mass: 0.23 per electron mass

Polymorph S48 at 1050 K, from its state S75 alone, its lowest in free energy:
volume: 38.22 Å³/atom
r²SCAN+rVV10 gap: 1.806 eV
r²SCAN+rVV10 direct gap: 2.021 eV
gap in the hybrid: 2.880 eV
mean inverse hole mass: 1.00 per electron mass
mean inverse electron mass: 0.23 per electron mass

Polymorph S48 at 1200 K, from its state S75 alone, its lowest in free energy:
volume: 38.22 Å³/atom
r²SCAN+rVV10 gap: 1.806 eV
r²SCAN+rVV10 direct gap: 2.021 eV
gap in the hybrid: 2.880 eV
mean inverse hole mass: 1.00 per electron mass
mean inverse electron mass: 0.23 per electron mass

Polymorph S48 at 1500 K, from its state S75 alone, its lowest in free energy:
volume: 38.22 Å³/atom
r²SCAN+rVV10 gap: 1.806 eV
r²SCAN+rVV10 direct gap: 2.021 eV
gap in the hybrid: 2.880 eV
mean inverse hole mass: 1.00 per electron mass
mean inverse electron mass: 0.23 per electron mass

Polymorph S48 at 1800 K, from its state S75 alone, its lowest in free energy:
volume: 38.22 Å³/atom
r²SCAN+rVV10 gap: 1.806 eV
r²SCAN+rVV10 direct gap: 2.021 eV
gap in the hybrid: 2.880 eV
mean inverse hole mass: 1.00 per electron mass
mean inverse electron mass: 0.23 per electron mass

Polymorph S378, which is taken as one ordered structure:
volume: 39.74 Å³/atom
r²SCAN+rVV10 gap: 2.331 eV
r²SCAN+rVV10 direct gap: 2.331 eV
gap in the hybrid: 3.423 eV
mean inverse hole mass: 0.48 per electron mass
mean inverse electron mass: 1.54 per electron mass

Polymorph S639, which is taken as one ordered structure:
volume: 40.36 Å³/atom
r²SCAN+rVV10 gap: 2.567 eV
r²SCAN+rVV10 direct gap: 2.567 eV
gap in the hybrid: 3.706 eV
mean inverse hole mass: 0.23 per electron mass
mean inverse electron mass: 0.74 per electron mass

Polymorph S696, which is taken as one ordered structure:
volume: 38.66 Å³/atom
r²SCAN+rVV10 gap: 1.698 eV
r²SCAN+rVV10 direct gap: 2.009 eV
gap in the hybrid: 2.737 eV
mean inverse hole mass: 0.42 per electron mass
mean inverse electron mass: 0.29 per electron mass

Polymorph S1061, which is taken as one ordered structure:
volume: 39.91 Å³/atom
r²SCAN+rVV10 gap: 2.484 eV
r²SCAN+rVV10 direct gap: 2.494 eV
gap in the hybrid: 3.659 eV
mean inverse hole mass: 0.65 per electron mass
mean inverse electron mass: 0.42 per electron mass

Polymorph F4, from its one ordering with a weight in DFT, F4-1:
volume: 41.18 Å³/atom
r²SCAN+rVV10 gap: 2.223 eV
r²SCAN+rVV10 direct gap: 2.332 eV
gap in the hybrid: 3.293 eV
mean inverse hole mass: 0.88 per electron mass
mean inverse electron mass: 0.69 per electron mass

The average r²SCAN+rVV10 gap of polymorph F1 at 300 K, as each ordering's share times its value:
F1-1: 0.7214 × 2.578 = 1.8599
F1-2: 0.2652 × 2.648 = 0.7023
F1-13: 0.0134 × 2.613 = 0.0349
The sum is 2.5972 over shares of 1.0000, which gives 2.597 eV.

The average r²SCAN+rVV10 gap of polymorph F1 at 900 K, as each ordering's share times its value:
F1-13: 0.4020 × 2.613 = 1.0504
F1-2: 0.3266 × 2.648 = 0.8649
F1-1: 0.2379 × 2.578 = 0.6134
F1-28: 0.0336 × 2.611 = 0.0877
The sum is 2.6163 over shares of 1.0001, which gives 2.616 eV.

The average r²SCAN+rVV10 gap of polymorph F3 at 300 K, as each ordering's share times its value:
F3-1: 0.8999 × 2.561 = 2.3044
F3-3: 0.0967 × 2.571 = 0.2486
F3-6: 0.0031 × 2.684 = 0.0082
The sum is 2.5612 over shares of 0.9997, which gives 2.562 eV.

The average r²SCAN+rVV10 gap of polymorph F3 at 900 K, as each ordering's share times its value:
F3-3: 0.3504 × 2.571 = 0.9008
F3-1: 0.2967 × 2.561 = 0.7598
F3-6: 0.2137 × 2.684 = 0.5736
F3-28: 0.1392 × 2.628 = 0.3658
The sum is 2.6000 over shares of 1.0000, which gives 2.600 eV.

The mean density of states of polymorph F1 at 300 K, per eV and atom, every 0.2 eV from -8 eV, with each ordering's valence top or Fermi level at 0:
0.00 0.00 0.00 0.02 0.22 0.04 0.00 0.01 0.30 0.24 0.00 0.16 0.56 0.70 0.56 0.52 0.28 0.42 0.68 0.25 0.14 0.15 0.01 0.16 0.58 0.45 0.20 0.22 0.77 1.04 1.18 1.09 0.98 1.24 1.38 1.54 1.47 1.33 1.42 1.18 0.43 0.02 0.00 0.00 0.00 0.00 0.00 0.00 0.00 0.00 0.00 0.00 0.01 0.10 0.14 0.03 0.11 0.33 0.40 0.48 0.65 0.72 0.71 0.76 0.80 0.64 0.58 0.54 0.61 0.71 0.80

The mean density of states of polymorph F1 at 900 K, per eV and atom, every 0.2 eV from -8 eV, with each ordering's valence top or Fermi level at 0:
0.00 0.00 0.00 0.02 0.21 0.05 0.00 0.01 0.26 0.28 0.01 0.13 0.54 0.68 0.61 0.46 0.30 0.42 0.70 0.28 0.13 0.16 0.01 0.14 0.57 0.48 0.20 0.20 0.75 1.02 1.15 1.11 1.01 1.20 1.34 1.52 1.50 1.38 1.46 1.16 0.46 0.02 0.00 0.00 0.00 0.00 0.00 0.00 0.00 0.00 0.00 0.00 0.01 0.09 0.14 0.04 0.09 0.29 0.35 0.49 0.67 0.78 0.74 0.77 0.80 0.71 0.59 0.52 0.59 0.67 0.79

The mean density of states of polymorph F3 at 300 K, per eV and atom, every 0.2 eV from -8 eV, with each ordering's valence top or Fermi level at 0:
0.00 0.00 0.00 0.06 0.21 0.01 0.00 0.03 0.42 0.11 0.01 0.35 0.56 0.74 0.34 0.38 0.43 0.47 0.46 0.39 0.26 0.05 0.08 0.34 0.45 0.38 0.15 0.32 0.79 1.06 1.08 1.06 1.06 1.27 1.34 1.36 1.34 1.42 1.48 1.22 0.45 0.02 0.00 0.00 0.00 0.00 0.00 0.00 0.00 0.00 0.00 0.00 0.02 0.11 0.14 0.03 0.08 0.28 0.41 0.52 0.65 0.75 0.68 0.79 0.86 0.65 0.60 0.59 0.63 0.65 0.72

The mean density of states of polymorph F3 at 900 K, per eV and atom, every 0.2 eV from -8 eV, with each ordering's valence top or Fermi level at 0:
0.00 0.00 0.00 0.03 0.21 0.04 0.00 0.02 0.34 0.19 0.01 0.25 0.55 0.69 0.45 0.33 0.43 0.36 0.54 0.47 0.26 0.10 0.05 0.30 0.42 0.42 0.19 0.22 0.69 1.03 1.07 1.11 1.07 1.19 1.29 1.40 1.37 1.44 1.58 1.30 0.49 0.02 0.00 0.00 0.00 0.00 0.00 0.00 0.00 0.00 0.00 0.00 0.01 0.09 0.14 0.03 0.06 0.25 0.38 0.50 0.62 0.71 0.71 0.81 0.84 0.77 0.69 0.60 0.62 0.63 0.68

The mean density of states of polymorph S14 at 300 K, per eV and atom, every 0.2 eV from -8 eV, with each ordering's valence top or Fermi level at 0:
0.01 0.21 0.06 0.00 0.02 0.33 0.20 0.05 0.38 0.49 0.55 0.47 0.12 0.17 0.23 0.57 0.54 0.40 0.27 0.17 0.04 0.13 0.32 0.39 0.41 0.32 0.72 0.81 0.86 0.99 1.01 1.15 1.14 1.26 1.54 1.63 1.56 1.07 0.84 0.43 0.06 0.00 0.00 0.00 0.00 0.00 0.00 0.00 0.01 0.09 0.08 0.10 0.00 0.00 0.02 0.16 0.32 0.45 0.64 0.57 0.74 0.61 0.60 0.80 0.79 0.69 0.59 0.64 0.62 0.66 0.73

The mean density of states of polymorph S14 at 900 K, per eV and atom, every 0.2 eV from -8 eV, with each ordering's valence top or Fermi level at 0:
0.00 0.00 0.16 0.11 0.00 0.05 0.38 0.13 0.18 0.44 0.49 0.50 0.35 0.16 0.19 0.46 0.61 0.45 0.27 0.25 0.07 0.06 0.21 0.45 0.43 0.27 0.62 0.80 0.80 0.95 1.00 1.03 1.22 1.18 1.44 1.71 1.71 1.21 0.83 0.61 0.12 0.01 0.00 0.00 0.00 0.00 0.00 0.00 0.00 0.07 0.06 0.13 0.02 0.00 0.00 0.05 0.24 0.41 0.61 0.66 0.62 0.69 0.71 0.79 0.81 0.65 0.67 0.54 0.59 0.64 0.70 0.64 0.71

The mean density of states of polymorph F4 at 300 K, per eV and atom, every 0.2 eV from -8 eV, with each ordering's valence top or Fermi level at 0:
0.00 0.00 0.00 0.00 0.00 0.00 0.00 0.03 0.57 0.70 0.08 0.00 0.00 0.12 0.45 0.69 1.10 1.03 0.45 0.32 0.27 0.17 0.18 0.22 0.23 0.40 0.80 0.71 0.79 0.93 1.01 1.09 1.17 1.35 1.61 1.72 1.54 1.18 0.67 0.26 0.10 0.00 0.00 0.00 0.00 0.00 0.00 0.00 0.00 0.00 0.00 0.08 0.17 0.03 0.10 0.15 0.44 0.55 0.77 0.85 0.73 0.82 0.78 0.77 0.69 0.61 0.61 0.46 0.69 0.64 0.63 0.65

The mean density of states of polymorph F4 at 900 K, per eV and atom, every 0.2 eV from -8 eV, with each ordering's valence top or Fermi level at 0:
0.00 0.00 0.00 0.00 0.00 0.00 0.00 0.03 0.57 0.70 0.08 0.00 0.00 0.12 0.45 0.69 1.10 1.03 0.45 0.32 0.27 0.17 0.18 0.22 0.23 0.40 0.80 0.71 0.79 0.93 1.01 1.09 1.17 1.35 1.61 1.72 1.54 1.18 0.67 0.26 0.10 0.00 0.00 0.00 0.00 0.00 0.00 0.00 0.00 0.00 0.00 0.08 0.17 0.03 0.10 0.15 0.44 0.55 0.77 0.85 0.73 0.82 0.78 0.77 0.69 0.61 0.61 0.46 0.69 0.64 0.63 0.65

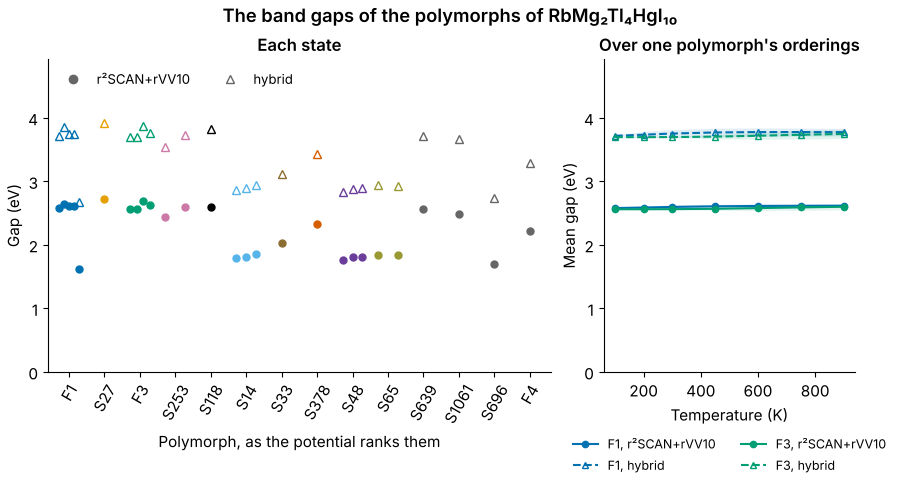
Left, the gaps of each polymorph's states that have DFT, with the hybrid's as triangles; in r²SCAN+rVV10 F1 has 1.63 to 2.65 eV, counting the cell that began quasirandom. Right, each polymorph with shared sites averaged over its own static orderings alone, with their spread shaded. In r²SCAN+rVV10 F1 has 2.60 eV at 300 K and 2.62 at 900 K; F3 has 2.56 eV at 300 K and 2.60 at 900 K.

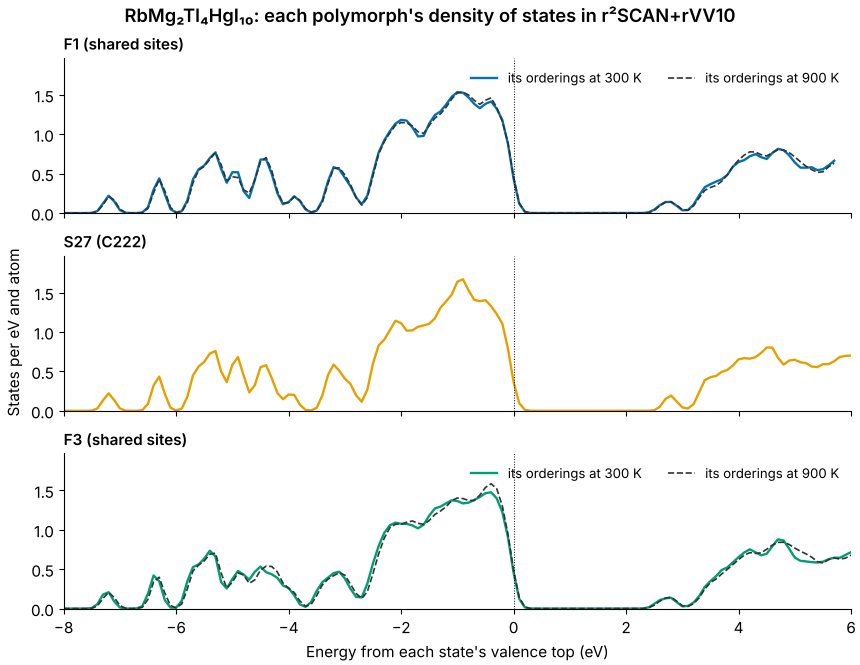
The density of states of F1, S27 and F3, the lowest 3 polymorphs in the potential at 300 K that have DFT. F1 and F3 are each averaged over its own static orderings, as weighted at 300 and 900 K. Each state's valence top is put at 0, and each is smeared by 0.1 eV.
